# The vibrations of TaVCu18As3PO24

The nominal charges in TaVCu18As3PO24 are Ta +5, V +5, Cu +1, As +5, P +5 and O -2. These are the harmonic vibrations of its low states, in a learned interatomic potential.

## S1, at 0.0 meV/atom

Harmonic phonons, in a supercell of 96 atoms: the mean frequency is 10.15 THz and the highest 34.40 THz.
This small supercell only interpolates most wave vectors, so imaginary modes in it are weak evidence of instability. They came out at q = (0, 0.5, 0.5), 1.41i THz (its cell is too large to follow); q = (0, 0.5, 0), 0.59i THz (its cell is too large to follow).
On the mesh, 0.4% of the modes came out below 0.3i THz. Imaginary modes count as real in what follows.
The zero-point energy is 63.0 meV/atom. The vibrational free energy is 19.4 meV/atom at 300 K and -232.3 at 900 K, with entropies of 3.19 and 6.12 k per atom.

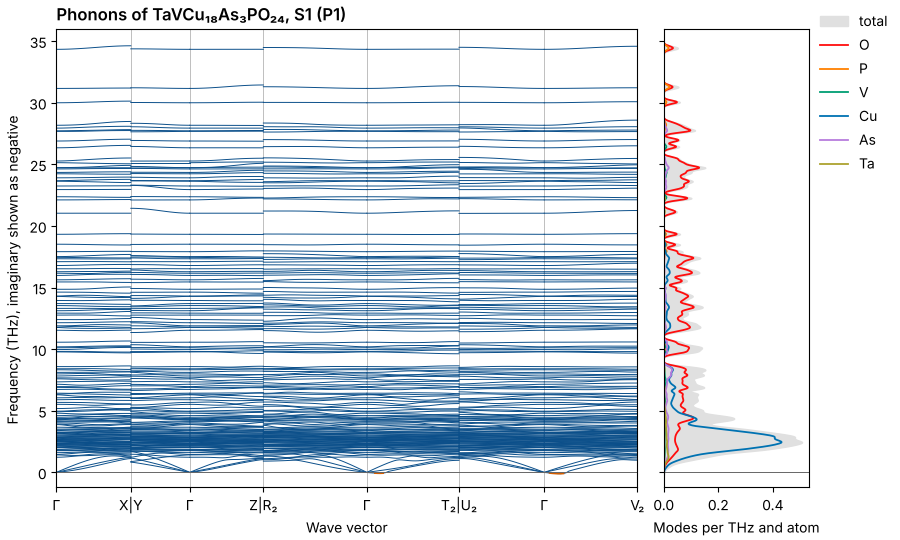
The phonon dispersion of S1, the lowest state, and its density of states by element, from finite displacements in a supercell of 384 atoms in the learned potential, with no splitting of longitudinal and transverse optical modes at Γ. A branch dips to 0.10i THz, but only where it is interpolated: at the wave vectors that the supercell holds, none is imaginary. The search's smaller supercell had given 1.41i THz at q = (0, 0.5, 0.5), which this one doesn't bear out. The top tenth of the frequency range, which ends near 34.6 THz, is 63% O and 37% P by kinetic energy, and the lowest 15% of the modes are 73% Cu.

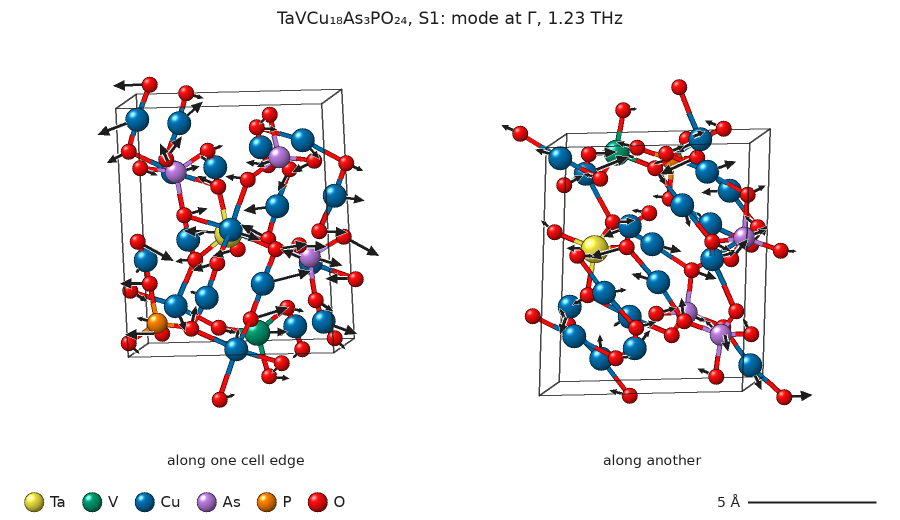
The lowest optical mode at Γ, in S1: 1.23 THz (41 cm⁻¹). By kinetic energy it is 54% Cu, 18% Ta and 18% O. The arrows give the atoms' displacements, much enlarged and seen along two edges of the cell. Those under 15% of the largest are left out.

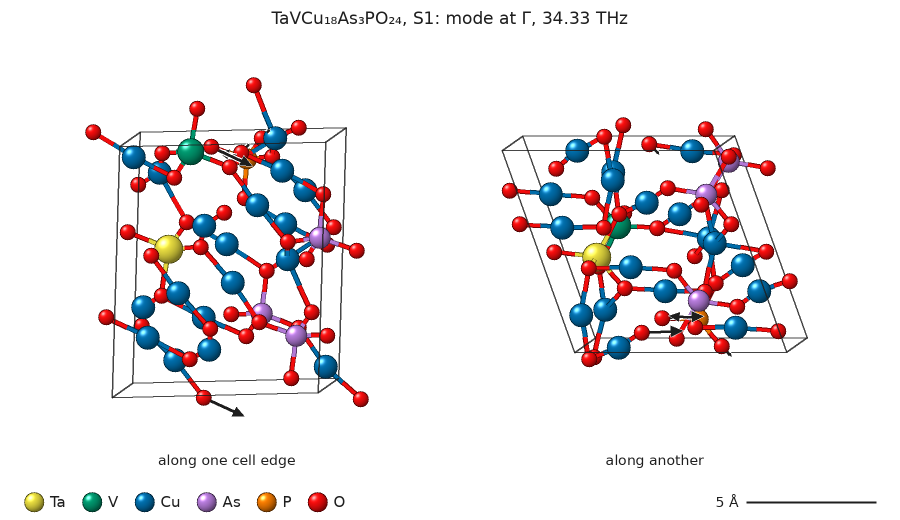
The highest mode at Γ, in S1: 34.33 THz (1145 cm⁻¹). By kinetic energy it is 65% O and 34% P. The arrows give the atoms' displacements, much enlarged and seen along two edges of the cell. Those under 15% of the largest are left out.

## S5, at +0.4 meV/atom

Harmonic phonons, in a supercell of 48 atoms: the mean frequency is 10.04 THz and the highest 33.16 THz.
This small supercell only interpolates most wave vectors, so imaginary modes in it are weak evidence of instability. They came out at q = (0.5, 0.5, 0), 0.79i THz (its cell is too large to follow).
On the mesh, 0.2% of the modes came out below 0.3i THz. Imaginary modes count as real in what follows.
The zero-point energy is 62.3 meV/atom. The vibrational free energy is 18.0 meV/atom at 300 K and -235.6 at 900 K, with entropies of 3.22 and 6.16 k per atom.

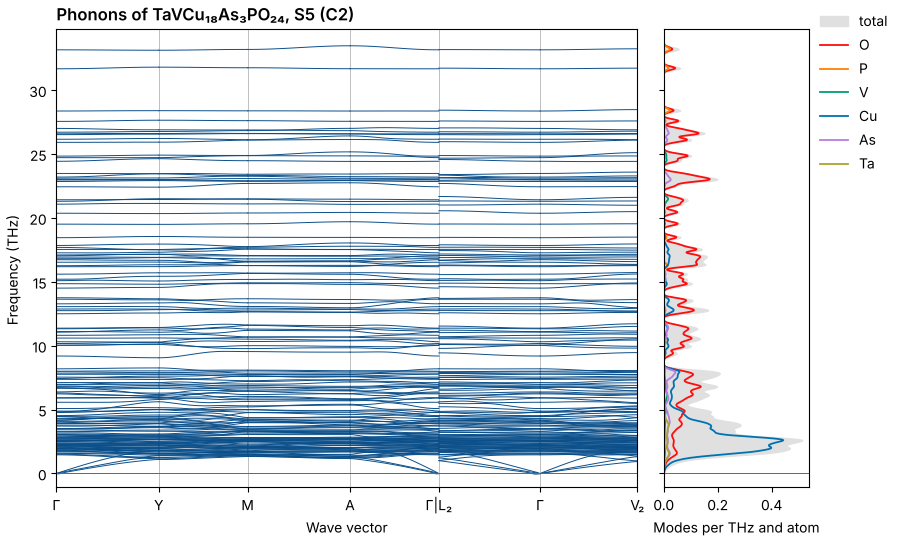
The phonon dispersion of S5, at +0.4 meV/atom, and its density of states by element, from finite displacements in a supercell of 384 atoms in the learned potential, with no splitting of longitudinal and transverse optical modes at Γ. No branch is imaginary by more than 0.1i THz. The search's smaller supercell had given 0.79i THz at q = (0.5, 0.5, 0), which this one doesn't bear out. The top tenth of the frequency range, which ends near 33.5 THz, is 64% O and 36% P by kinetic energy, and the lowest 15% of the modes are 77% Cu.

## S8, at +0.4 meV/atom

Harmonic phonons, in a supercell of 96 atoms: the mean frequency is 10.23 THz and the highest 33.34 THz.
This small supercell only interpolates most wave vectors, so imaginary modes in it are weak evidence of instability. They came out at q = (0, 0.5, 0.5), 1.17i THz (its cell is too large to follow); q = (0.5, 0, 0), 0.86i THz (its cell is too large to follow); q = (0, 0.5, 0), 0.78i THz (its cell is too large to follow); q = (0.5, 0.5, 0.5), 0.63i THz (its cell is too large to follow).
On the mesh, 0.5% of the modes came out below 0.3i THz. Imaginary modes count as real in what follows.
The zero-point energy is 63.5 meV/atom. The vibrational free energy is 17.7 meV/atom at 300 K and -238.6 at 900 K, with entropies of 3.29 and 6.20 k per atom.

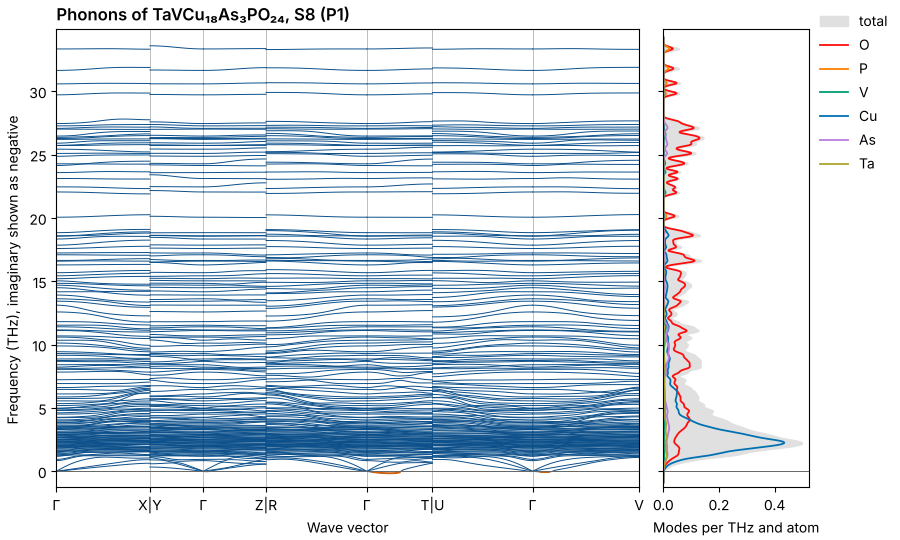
The phonon dispersion of S8, at +0.4 meV/atom, and its density of states by element, from finite displacements in a supercell of 768 atoms in the learned potential, with no splitting of longitudinal and transverse optical modes at Γ. A branch dips to 0.16i THz, but only where it is interpolated: at the wave vectors that the supercell holds, none is imaginary. The search's smaller supercell had given 1.17i THz at q = (0, 0.5, 0.5), which this one doesn't bear out. The top tenth of the frequency range, which ends near 33.6 THz, is 68% O and 31% P by kinetic energy, and the lowest 15% of the modes are 74% Cu and 16% O.
